# The statistical mechanics of Cs7K6Rb7Tl7N9

The nominal charges in Cs7K6Rb7Tl7N9 are Cs +1, K +1, Rb +1, Tl +1 and N -3. This works out the orderings within each of its polymorphs, which polymorph is lowest at each temperature, and whether it would split into other compounds. These energies come from a learned interatomic potential, not from DFT, and are for static structures at zero pressure. Heights are in meV per atom above the lowest state that the search found. A structure is given by its space group, its conventional cell in Å and degrees, and one atom of each site, with its Wyckoff position and fractional coordinates. Wave vectors and meshes refer to the primitive cell that was calculated, which isn't always the one printed. An atom's neighbours are those within 1.2 times the distance of its nearest, with each distance scaled by the two atoms' covalent radii, and any within the sum of those radii.

## Exchanges

The energy in eV to exchange two atoms and relax, from the cheapest to the dearest exchange tried:
In S4, in a cell of 36 atoms: K with Rb, -0.01 to 0.08; K with Cs, 0.12 to 0.33; K with Tl, 0.49 to 1.34; Rb with Cs, 0.06 to 0.16; Rb with Tl, 0.65 to 1.57; Cs with Tl, 0.48 to 1.79.
In S117, in a cell of 36 atoms: K with Rb, 0.00 to 0.09; K with Cs, 0.13 to 0.33; K with Tl, 0.57 to 1.21; Rb with Cs, 0.03 to 0.19; Rb with Tl, 0.76 to 1.35; Cs with Tl, 0.97 to 1.49.
In S130, in a cell of 36 atoms: K with Rb, -0.01 to 0.07; K with Cs, 0.13 to 0.31; K with Tl, 0.63 to 1.14; Rb with Cs, 0.04 to 0.23; Rb with Tl, 0.48 to 1.32; Cs with Tl, 1.00 to 1.49.
In S143, in a cell of 36 atoms: K with Rb, -0.01 to 0.09; K with Cs, 0.02 to 0.38; K with Tl, 0.59 to 1.26; Rb with Cs, 0.05 to 0.20; Rb with Tl, 0.91 to 1.49; Cs with Tl, 0.56 to 1.73.
In S159, in a cell of 36 atoms: K with Rb, 0.01 to 0.02; K with Cs, 0.13 to 0.28; K with Tl, 0.48 to 1.31; Rb with Cs, 0.01 to 0.17; Rb with Tl, 0.70 to 1.41; Cs with Tl, 0.90 to 1.26.
In S173, in a cell of 36 atoms: K with Rb, -0.02 to 0.06; K with Cs, 0.14 to 0.31; K with Tl, 0.69 to 1.20; Rb with Cs, 0.02 to 0.23; Rb with Tl, 0.72 to 1.40; Cs with Tl, 1.02 to 1.58.
In S224, in a cell of 36 atoms: K with Rb, 0.00 to 0.08; K with Cs, 0.02 to 0.26; K with Tl, 0.61 to 1.21; Rb with Cs, 0.06 to 0.18; Rb with Tl, 0.88 to 1.70; Cs with Tl, 0.94 to 1.43.
In S250, in a cell of 36 atoms: K with Rb, -0.01 to 0.08; K with Cs, 0.04 to 0.31; K with Tl, 0.61 to 1.31; Rb with Cs, 0.02 to 0.18; Rb with Tl, 0.75 to 1.73; Cs with Tl, 0.99 to 1.41.
In S258, in a cell of 36 atoms: K with Rb, 0.00 to 0.07; K with Cs, 0.03 to 0.31; K with Tl, 0.60 to 1.33; Rb with Cs, 0.03 to 0.19; Rb with Tl, 0.79 to 1.57; Cs with Tl, 0.65 to 1.89.
In S271, in a cell of 36 atoms: K with Rb, -0.02 to 0.08; K with Cs, 0.03 to 0.24; K with Tl, 0.80 to 1.31; Rb with Cs, 0.06 to 0.16; Rb with Tl, 0.82 to 1.71; Cs with Tl, 0.65 to 1.48.
In S300, in a cell of 36 atoms: K with Rb, 0.02 to 0.08; K with Cs, 0.00 to 0.27; K with Tl, 0.65 to 1.47; Rb with Cs, 0.01 to 0.19; Rb with Tl, 1.00 to 1.65; Cs with Tl, 0.63 to 1.82.
In S303, in a cell of 36 atoms: K with Rb, -0.02 to 0.07; K with Cs, 0.04 to 0.26; K with Tl, 0.49 to 1.17; Rb with Cs, 0.03 to 0.20; Rb with Tl, 0.59 to 1.73; Cs with Tl, 0.23 to 1.66.
In S4520, in a cell of 36 atoms: K with Rb, -0.03 to 0.11; K with Cs, -0.12 to 0.16; K with Tl, 0.22 to 1.70; Rb with Cs, -0.05 to 0.14; Rb with Tl, 0.42 to 2.25; Cs with Tl, -0.33 to 1.45.

## Framework F1

Framework F1 was taken from state S4. In its cell of 36 atoms, K, Rb, Cs and Tl share sites, which gives 118129586889600 arrangements. With the shared sites taken as alike it has space group P1, and 1 symmetry operations map the cell on itself. 4794 distinct ones were relaxed. A lattice cluster expansion proposed most of them, by importance sampling, but every energy is the potential's own. In 2904 the atoms left the framework as they relaxed. Most random orderings don't keep this framework.

At 300 K, kT = 0.02585 eV. For F1, the 10 largest terms g exp(−ΔE/kT), with ΔE in eV for the cell of 36 atoms above its lowest ordering, and g the number of arrangements that an ordering stands for:
723.1 × exp(−0.1182/0.02585) = 7.488
343.6 × exp(−0.1017/0.02585) = 6.733
19.16 × exp(−0.0293/0.02585) = 6.169
136.1 × exp(−0.0811/0.02585) = 5.907
203.9 × exp(−0.0962/0.02585) = 4.931
161.6 × exp(−0.0962/0.02585) = 3.917
279.3 × exp(−0.1122/0.02585) = 3.634
841.3 × exp(−0.1417/0.02585) = 3.509
331.5 × exp(−0.1178/0.02585) = 3.475
976.1 × exp(−0.1458/0.02585) = 3.474
The other 4784 orderings add 310.3.
Z = 359.5, so F = −kT ln Z = -0.1521 eV for the cell, or -4.23 meV/atom. The mean ΔE is 0.1099 eV, so S = ln Z + ⟨ΔE⟩/kT = 5.885 + 4.250 = 10.134 k for the cell, against ln 118129586889600 = 32.403 k for a random arrangement.

At 900 K, kT = 0.07756 eV. For F1, the 10 largest terms g exp(−ΔE/kT), with ΔE in eV for the cell of 36 atoms above its lowest ordering, and g the number of arrangements that an ordering stands for:
1.018e+05 × exp(−0.4121/0.07756) = 501.6
6.14e+04 × exp(−0.3740/0.07756) = 494.2
2.68e+05 × exp(−0.4946/0.07756) = 455.4
6.743e+04 × exp(−0.3882/0.07756) = 451.9
5.447e+04 × exp(−0.3731/0.07756) = 443.3
1.849e+04 × exp(−0.2907/0.07756) = 435.6
2.236e+04 × exp(−0.3093/0.07756) = 414.6
3.457e+04 × exp(−0.3432/0.07756) = 413.8
9.515e+04 × exp(−0.4230/0.07756) = 407.3
1.295e+04 × exp(−0.2719/0.07756) = 388.7
The other 4784 orderings add 7.716e+04.
Z = 8.156e+04, so F = −kT ln Z = -0.8771 eV for the cell, or -24.36 meV/atom. The mean ΔE is 0.3805 eV, so S = ln Z + ⟨ΔE⟩/kT = 11.309 + 4.906 = 16.215 k for the cell, against ln 118129586889600 = 32.403 k for a random arrangement.

For F1 against temperature: the mean energy and the free energy of the arrangements (meV/atom above the lowest state, without vibrations), their entropy and heat capacity (k per atom), the lowest ordering's share, and the Warren–Cowley parameters of nearest shared sites (K-Rb, K-Cs, K-Tl, Rb-Cs, Rb-Tl, Cs-Tl), which are negative where unlike neighbours are commoner than by chance. Where the atoms' sizes differ much, that shell can miss the longer bonds, and since the parameters are normalised by the overall composition they can then pass their usual bounds. An ordering's symmetry copies count as arrangements here. A random arrangement's entropy is 0.900 k per atom.
100 K: E +0.6, F -0.5, S 0.126, C 0.122, lowest 10%, α 1.00 1.00 -1.04 1.00 0.98 1.00; 40% rests on samples worth 12 independent ones
200 K: E +1.7, F -2.0, S 0.218, C 0.141, lowest 1.3%, α 1.00 1.00 -0.82 1.00 0.79 0.99; 80% rests on samples worth 84 independent ones
300 K: E +3.1, F -4.2, S 0.282, C 0.175, lowest 0.3%, α 1.00 1.00 -0.60 1.00 0.63 0.97; 93% rests on samples worth 190 independent ones
450 K: E +5.4, F -8.3, S 0.355, C 0.175, lowest under 0.05%, α 1.00 1.00 -0.37 1.00 0.51 0.90; 98% rests on samples worth 361 independent ones
600 K: E +7.5, F -13.3, S 0.401, C 0.142, lowest under 0.05%, α 1.00 1.00 -0.23 1.00 0.46 0.82; 99% rests on samples worth 465 independent ones
750 K: E +9.2, F -18.6, S 0.430, C 0.119, lowest under 0.05%, α 1.00 1.00 -0.14 1.00 0.45 0.76; 100% rests on samples worth 510 independent ones
900 K: E +10.6, F -24.3, S 0.450, C 0.105, lowest under 0.05%, α 1.00 1.00 -0.08 1.00 0.43 0.71; 100% rests on samples worth 532 independent ones
1050 K: E +11.9, F -30.3, S 0.466, C 0.095, lowest under 0.05%, α 1.00 1.00 -0.03 1.00 0.42 0.68; 100% rests on samples worth 535 independent ones
1200 K: E +13.1, F -36.4, S 0.478, C 0.088, lowest under 0.05%, α 0.99 1.00 0.01 1.00 0.42 0.65; 100% rests on samples worth 519 independent ones
1500 K: E +15.2, F -49.0, S 0.497, C 0.078, lowest under 0.05%, α 0.99 1.00 0.06 0.99 0.40 0.59; 100% rests on samples worth 432 independent ones
1800 K: E +17.1, F -62.0, S 0.510, C 0.069, lowest under 0.05%, α 0.98 1.00 0.09 0.99 0.37 0.56; 100% rests on samples worth 312 independent ones

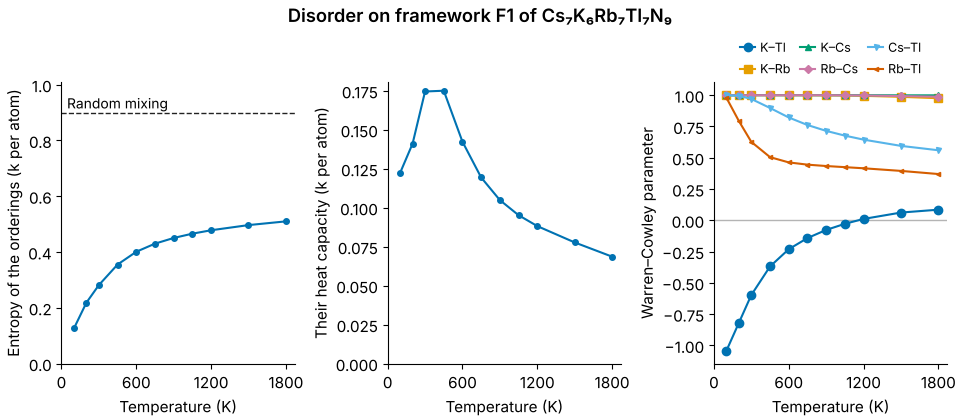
The orderings of framework F1 in equilibrium, without vibrations. Their entropy is 0.282 k per atom at 300 K and 0.450 at 900 K, against 0.900 for random mixing. A negative Warren–Cowley parameter means that unlike neighbours are commoner than by chance.

The lowest ordering of F1:
P1; a 8.395, b 9.223, c 23.288, α 87.3, β 88.6, γ 65.2
Cs 0.166 0.939 0.931
Cs 0.368 0.502 0.791
Cs 0.316 0.923 0.713
Cs 0.900 0.324 0.744
Cs 0.930 0.520 0.909
Cs 0.631 0.035 0.846
Cs 0.718 0.947 0.422
K 0.712 0.550 0.587
K 0.343 0.778 0.484
K 0.808 0.403 0.425
K 0.659 0.806 0.072
K 0.116 0.257 0.115
K 0.741 0.612 0.252
Rb 0.270 0.482 0.363
Rb 0.201 0.711 0.153
Rb 0.199 0.042 0.312
Rb 0.654 0.158 0.216
Rb 0.859 0.801 0.690
Rb 0.602 0.312 0.019
Rb 0.948 0.045 0.565
Tl 0.279 0.589 0.622
Tl 0.546 0.238 0.660
Tl 0.484 0.340 0.523
Tl 0.232 0.198 0.479
Tl 0.073 0.574 0.511
Tl 0.511 0.999 0.574
Tl 0.175 0.306 0.610
N 0.214 0.266 0.832
N 0.510 0.733 0.862
N 0.738 0.318 0.863
N 0.795 0.242 0.905
N 0.679 0.683 0.777
N 0.028 0.835 0.794
N 0.229 0.138 0.821
N 0.594 0.708 0.820
N 0.026 0.775 0.840
Cs has 0 to 9 N at 3.05–3.72 Å; Rb has 0 to 2 N at 2.93–3.02 Å; N–N contacts of 1.18–1.19 Å.
Volume 45.41 Å³/atom. Energy 0.0 meV/atom.

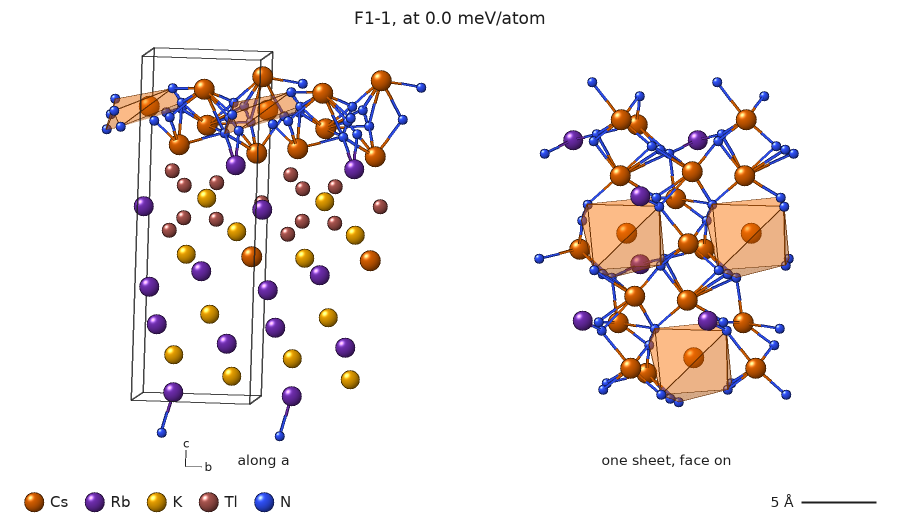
F1-1, at 0.0 meV/atom, seen along a (left) and as one sheet, face on (right), with its conventional cell outlined. Polyhedra are drawn round Cs where four to nine neighbours enclose it.

The special quasirandom structure of F1, relaxed:
P1; a 8.660, b 11.018, c 19.391, α 91.9, β 95.9, γ 106.5
Cs 0.306 0.129 0.992
Cs 0.935 0.654 0.913
Cs 0.733 0.050 0.717
Cs 0.419 0.196 0.258
Cs 0.063 0.833 0.631
Cs 0.470 0.055 0.508
Cs 0.941 0.048 0.415
K 0.705 0.394 0.472
K 0.772 0.417 0.691
K 0.282 0.188 0.761
K 0.625 0.940 0.902
K 0.492 0.798 0.104
K 0.080 0.667 0.407
Rb 0.297 0.543 0.741
Rb 0.414 0.502 0.950
Rb 0.492 0.626 0.319
Rb 0.002 0.351 0.270
Rb 0.759 0.532 0.142
Rb 0.918 0.274 0.039
Rb 0.525 0.665 0.557
Tl 0.248 0.381 0.445
Tl 0.363 0.324 0.592
Tl 0.662 0.283 0.873
Tl 0.996 0.309 0.856
Tl 0.307 0.454 0.139
Tl 0.094 0.501 0.561
Tl 0.999 0.222 0.589
N 0.158 0.838 0.115
N 0.531 0.057 0.116
N 0.737 0.718 0.039
N 0.704 0.784 0.997
N 0.722 0.249 0.161
N 0.898 0.003 0.202
N 0.053 0.800 0.143
N 0.628 0.152 0.138
N 0.891 0.020 0.147
Cs has 0 to 3 N at 3.19–4.10 Å (uncounted ones from 4.05); K has 0 to 4 N at 2.73–3.08 Å; Rb has 0 to 3 N at 2.93–3.52 Å; N–N contacts of 1.10–1.18 Å.
Volume 48.90 Å³/atom. Energy +66.9 meV/atom.

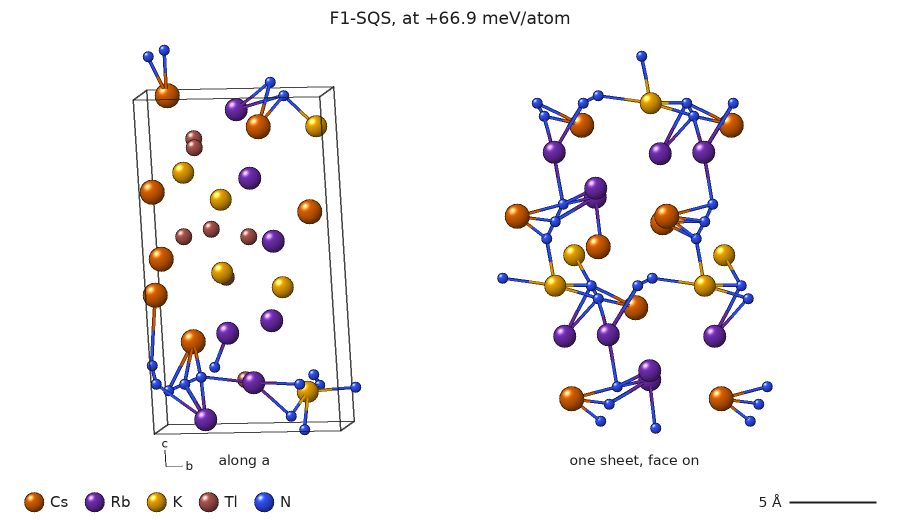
F1-SQS, at +66.9 meV/atom, seen along a (left) and as one sheet, face on (right), with its conventional cell outlined.

## Competing phases

455 phases of these elements were relaxed in the same potential. They are known or predicted structures, some with an element swapped. The lowest mixture of them with the composition Cs7K6Rb7Tl7N9, by shares of the atoms, with formation energies in eV per atom:
0.3750 of CsN2 (I4/mmm), -0.0523
0.0528 of Cs8Tl11 (R-3c), -0.1863
0.2833 of K10Tl7 (P21/c), -0.1221
0.0944 of CsTl (Cmce), -0.1710
0.1944 of Rb (Fm-3m), -0.0001
The mixture's formation energy is -0.0802 and that of the lowest state of Cs7K6Rb7Tl7N9 is -0.0417 eV per atom, so the crystal lies 38.5 meV/atom above the mixture at 0 K, without zero-point energy. At 0 K in this potential, Cs7K6Rb7Tl7N9 is unstable against decomposition into CsN2, Cs8Tl11, K10Tl7, CsTl and Rb. A competing phase that the list lacks would raise that height.

Other phases, with the space group that each started in, its formation energy in eV per atom and its height in meV per atom above that mixture's plane:
KTl (Cmce) -0.144, 0
RbTl (Cmce) -0.134, 0
Rb (P-1) 0.001, +1
Rb (Im-3m) 0.001, +1
Rb8Tl11 (R-3c) -0.151, +4
K8Tl11 (R-3c) -0.155, +8
CsRb8 (I4/mmm) 0.001, +9
CsRb7 (P4/mmm) 0.001, +10
Cs2Rb13 (P-1) 0.001, +11
CsRb5 (Cmmm) 0.002, +14
CsKRb6 (P4/mmm) 0.003, +15
CsK2Rb6 (P42/mnm) 0.002, +15
Cs2KRb9 (P4/mmm) 0.001, +15
Cs3Rb13 (Amm2) 0.002, +16
Cs3K5Rb16 (Cm) 0.004, +17
Cs4KRb15 (P4/mmm) 0.002, +17
CsRb3 (Fm-3m) -0.001, +18
CsKRb4 (Amm2) 0.003, +19
CsRb3 (I4/mmm) 0.000, +19
Cs2Rb7 (P-31m) 0.002, +19
K (Fm-3m) 0.000, +20
CsRb3 (P63/mmc) 0.001, +20
CsRb3 (Pm-3m) 0.002, +20
RbN2 (Cmcm) -0.008, +20
CsK4Rb4 (I4/mmm) 0.004, +21
Cs3Rb8 (C2/m) 0.001, +21
K (P63/mmc) 0.001, +21
K (R-3m) 0.001, +21
CsRb4 (Immm) 0.006, +21
CsK2Rb5 (Immm) 0.007, +21
CsK3Rb4 (Pmn21) 0.006, +22
K (Im-3m) 0.003, +23
Cs2Rb5 (C2/c) 0.002, +23
CsKRb3 (P21/c) 0.005, +24
Cs5Tl9 (P-62m) -0.175, +24
CsKRb2 (Fm-3m) 0.001, +24
CsK2Rb3 (C2/m) 0.006, +25
CsK4Rb3 (Pmn21) 0.006, +25
Cs2K5Rb5 (C2/m) 0.005, +25
Cs2K2Rb5 (C2/m) 0.004, +25
Cs3K4Rb7 (C2/m) 0.005, +26
KRbN4 (C2/m) -0.004, +27
CsK6Tl4 (I-42m) -0.088, +27
CsKN4 (I41/amd) -0.016, +28
CsK15 (P-6m2) 0.005, +28
Cs4K9Rb11 (Cmmm) 0.008, +28
Cs4K5Rb7 (I-42m) 0.004, +28
CsK5Rb2 (Amm2) 0.007, +28
CsK14Rb (Amm2) 0.007, +29
Cs2KRb6 (C2/c) 0.010, +29
Cs4K3Rb7 (C2/m) 0.004, +29
CsRb14Tl27 (P-62m) -0.144, +30
KTl (Cmcm) -0.114, +30
CsK6Rb (Amm2) 0.006, +30
CsK8 (I4/mmm) 0.005, +31
Cs2K4Rb3 (C2/m) 0.006, +31
Cs3KRb5 (P-62m) 0.004, +31
Cs3K2Rb4 (C2/m) 0.002, +31
KN2 (I4/mmm) -0.003, +31
Cs4K7Rb5 (I-42m) 0.004, +31
KTl2 (Imma) -0.154, +32
Cs3KRb4 (P4/mmm) 0.002, +32
Cs2K3Rb3 (Immm) 0.006, +32
Cs3Rb4 (Immm) 0.001, +32
Rb5Tl9 (P-62m) -0.140, +33
Cs2K8Rb3 (P2/m) 0.010, +33
Cs2K12Rb5 (C2/m) 0.013, +34
Cs5KRb6 (Cmmm) 0.001, +34
RbTl (Cmcm) -0.100, +34
Cs2K13 (P-1) 0.007, +34
CsK2Rb2 (Immm) 0.012, +34
CsK2Rb4 (P1) 0.018, +34
CsK7 (P4/mmm) 0.008, +34
CsK2Rb (Fm-3m) 0.006, +34
CsK3Rb (Cmcm) 0.008, +35
Cs2K9Rb (P4/mmm) 0.008, +35
CsK6Rb2 (C2/m) 0.014, +35
Cs4K4Rb5 (I4/m) 0.007, +36
Cs2K3Rb4 (C2/c) 0.013, +36
CsK5 (Cmmm) 0.007, +36
Cs2K3Rb2 (C2/m) 0.006, +36
CsKRb (I4mm) 0.005, +36
CsRb2 (P63/mmc) 0.012, +36
CsK4Rb (F-43m) 0.011, +36
Cs4Rb5 (I4/mmm) 0.004, +36
Cs2KRb2 (C2/c) 0.004, +37
Cs4K5Rb4 (I4/m) 0.007, +37
RbN3 (I4/mcm) 0.006, +37
Cs4KRb4 (I4/mmm) 0.003, +38
Cs3K4Rb4 (P-1) 0.011, +38
Cs3K8Rb (P3m1) 0.006, +38
Cs3K2Rb7 (P2/m) 0.016, +38
Cs2Tl3 (I4/mmm) -0.152, +38
Cs2KRb3 (R-3m) 0.011, +39
Cs5K2Rb12 (C2/m) 0.017, +39
Cs2K5Rb (I4/mmm) 0.008, +39
Cs3K4Rb2 (C2/m) 0.006, +39
CsK4Rb2 (Fmmm) 0.018, +40
CsK2 (P63/mmc) 0.002, +40
CsRb (Cmmm) 0.003, +40
KRbTl4 (Imm2) -0.142, +40
Cs4KRb8 (Pmm2) 0.016, +40
Cs3KRb6 (R-3m) 0.016, +40
Cs2K2Rb7 (C2/m) 0.023, +40
Cs3Rb11 (Immm) 0.024, +40
Cs4K7Rb3 (C2/m) 0.009, +40
Cs3K13 (Amm2) 0.010, +40
Cs2K5 (I4/mmm) 0.005, +40
Cs6KRb12 (R-3m) 0.016, +40
K5Tl9 (P-62m) -0.139, +40
Cs2K3Rb (C2/m) 0.006, +40
KTl (P63/mmc) -0.104, +40
CsK3 (I4/mmm) 0.007, +40
KN3 (I4/mcm) 0.004, +41
Cs3K2Rb8 (C2/m) 0.021, +41
Cs3K2Rb9 (Immm) 0.022, +41
Cs2KRb16 (R3m) 0.032, +41
CsTl (Cmcm) -0.129, +42
Cs3K8 (C2/m) 0.007, +42
N2 (P213) 0.000, +42
N2 (Pa-3) 0.000, +42
Cs2K2Rb (R-3m) 0.005, +42
N2 (P42/mnm) 0.000, +42
Cs3K7Rb4 (C2/m) 0.016, +42
Cs3K3Rb8 (Immm) 0.022, +42
Cs6Rb7 (P63/mmc) 0.008, +42
CsK3 (Fm-3m) 0.009, +42
CsK3 (P63/mmc) 0.009, +42
Cs2K4Rb5 (P2/m) 0.022, +42
Cs5Rb4 (I4/mmm) 0.002, +42
Cs4KRb3 (Pmma) 0.003, +43
Cs4Rb3 (Immm) 0.001, +43
CsRb6Tl4 (I-42m) -0.061, +43
CsN3 (I4/mcm) -0.006, +43
N2 (R-3c) 0.002, +43
Cs3K3Rb2 (Pm) 0.009, +44
RbTl2 (Imma) -0.135, +44
CsK3 (Pm-3m) 0.011, +44
Cs3K4Rb (P4/mmm) 0.007, +45
Cs2K6Rb (C2/m) 0.015, +45
Cs2K15Rb2 (R-3m) 0.021, +45
Cs3K2Rb5 (P4/mbm) 0.019, +45
Cs2K5Rb4 (C2/m) 0.023, +45
Cs5K5Rb2 (C2/m) 0.006, +45
Cs5Rb3 (P4/mmm) -0.001, +45
CsK12 (I4/mmm) 0.021, +45
Cs2KRb (Fm-3m) 0.004, +45
Cs4KRb2 (R-3m) 0.001, +46
Cs3K4Rb3 (Amm2) 0.016, +46
KTl (Fd-3m) -0.098, +46
K49Tl108 (Pm-3) -0.145, +46
Cs7K3Rb4 (C2/m) 0.005, +46
Cs5K4Rb2 (C2/m) 0.005, +46
Cs6K7 (P63/mmc) 0.002, +46
Cs3K7 (C2/m) 0.011, +47
Cs3K6Rb2 (Im-3m) 0.016, +47
Cs2K16Rb (R3m) 0.022, +47
Cs12K2Rb7 (P-3) 0.004, +48
Cs4K3Rb2 (C2/m) 0.008, +48
KN2 (Immm) 0.013, +48
K2Tl (C2221) -0.055, +48
Cs3K2Rb (P4/mmm) 0.004, +48
Cs2K4Rb (P2/m) 0.016, +48
K13Tl2 (P-1) -0.005, +48
Cs2Rb (I4/mmm) -0.001, +48
Cs3K5 (P4/mmm) 0.009, +48
Cs3K3Rb4 (Amm2) 0.021, +49
Cs12KRb6 (R-3) 0.002, +49
Cs2K17 (R-3m) 0.024, +49
Cs4K2Rb3 (C2/c) 0.012, +49
Cs4K3Rb (Pmma) 0.006, +50
Cs4K4Rb (I4/mmm) 0.009, +50
Cs6KRb9 (I4/m) 0.021, +50
Cs3K7Rb2 (R-3m) 0.021, +50
Cs3KRb2 (Cmc21) 0.011, +51
Cs2K8Rb (C2/m) 0.023, +51
Cs5K2Rb2 (C2/m) 0.006, +51
Cs4K2Rb5 (C2/m) 0.021, +51
Cs8K3Rb3 (C2/m) 0.005, +51
Cs2K5Rb3 (Cmc21) 0.027, +51
Cs3Rb2 (Fdd2) 0.008, +52
Cs6KRb10 (P-31m) 0.025, +52
CsN4 (C2/m) 0.004, +52
Cs5Tl6 (C2/m) -0.127, +52
K5Tl4 (R-3m) -0.078, +52
Cs2K7Rb2 (C2/m) 0.027, +53
Cs3K2Rb2 (P-1) 0.016, +53
Cs5K2Rb4 (C2/m) 0.016, +53
Cs2K7Rb (Cmmm) 0.025, +53
Cs2K5Rb2 (Ima2) 0.026, +53
Cs5Rb2 (C2/c) 0.001, +54
Cs6KRb8 (P-3) 0.023, +54
CsK (Pm-3m) 0.007, +54
Cs5KRb2 (Amm2) 0.005, +54
Cs2K3 (Fdd2) 0.014, +55
Cs4K4Rb3 (P-1) 0.021, +55
Cs7K6Rb (R3) 0.010, +55
Cs7KRb12 (R-3) 0.028, +55
Cs4K5 (I4/mmm) 0.012, +55
Cs5K7 (Pmm2) 0.013, +55
Cs3Rb (P63/mmc) 0.000, +55
Cs3K5Rb (P63/mcm) 0.020, +56
Cs5K4 (C2/m) 0.006, +56
Cs6Rb5 (Immm) 0.016, +56
RbTl (P63/mmc) -0.078, +56
Cs3K4 (P63/m) 0.013, +56
Cs3K11 (Immm) 0.025, +56
Cs2K7 (R-3m) 0.024, +56
Cs8KRb3 (P-31m) 0.005, +56
Cs4K8Rb (Pmm2) 0.022, +56
K3Tl7 (Cmcm) -0.137, +57
K3RbTl8 (P3m1) -0.127, +57
Cs5K4Rb4 (I4/m) 0.022, +57
Cs4K3 (C2/m) 0.006, +57
Cs4KRb (C2/m) 0.005, +57
Cs5K3Rb6 (Immm) 0.027, +57
Cs4Rb7 (P-6m2) 0.031, +57
Cs5K2Rb (Pbam) 0.007, +58
RbN3 (P4/mmm) 0.027, +58
Cs3K2Rb3 (Cmcm) 0.025, +58
Cs5K3 (P4/mmm) 0.005, +59
Cs7Rb2 (P-31m) 0.002, +59
Cs9KRb2 (P4/mmm) 0.003, +60
Cs2K (I4/mmm) 0.005, +60
Cs5K3Rb (P63/mcm) 0.013, +61
K2RbTl7 (Cmcm) -0.131, +61
Cs3Rb7 (P63mc) 0.039, +61
Cs8K2Rb (C2/m) 0.005, +62
Cs3K8Tl (P63mc) 0.008, +62
RbN4 (P21/c) 0.028, +62
Cs6K12Rb (R-3m) 0.026, +62
Rb5Tl4 (R-3m) -0.057, +62
Cs5Rb (Cmmm) 0.001, +62
Cs2K4Tl (I4/mcm) -0.009, +62
CsN3 (P4/mmm) 0.013, +62
Cs3K (I4/mmm) 0.002, +62
Cs8K3 (C2/m) 0.005, +64
Cs4K5Rb2 (C2/m) 0.028, +64
Cs6Rb (R-3) 0.001, +64
Cs7K3 (C2/m) 0.007, +64
KN3 (P4/mmm) 0.028, +65
Rb2Tl3 (I4/mmm) -0.096, +65
Cs2N3 (I-43d) 0.010, +65
CsK3Tl8 (P3m1) -0.125, +65
Cs3K (P63/mmc) 0.005, +65
Cs5Rb6 (C2/m) 0.032, +66
Cs6K6Rb (Immm) 0.023, +66
Cs5K2 (C2/c) 0.008, +66
KN3 (C2/m) 0.030, +66
KN3 (R-3m) 0.030, +66
Cs7Rb (Fm-3m) 0.002, +66
Cs2Rb3 (Immm) 0.037, +66
Cs8Rb (I4/mmm) 0.001, +66
RbTl2 (P63/mmc) -0.113, +66
Cs8K3Rb (P-31m) 0.013, +66
Cs3K (Pm-3m) 0.007, +67
Cs4Rb (Fdd2) 0.008, +67
Cs7KRb5 (Cm) 0.026, +67
Cs12K7Rb (R-3) 0.016, +67
Cs10K6Rb (P-31m) 0.017, +67
Cs12K6Rb (R-3) 0.015, +68
Cs6K8Rb (R-3) 0.029, +69
Cs5K5Rb (P-6m2) 0.026, +69
Cs6K (R-3m) 0.003, +69
Cs3K2 (R-3c) 0.017, +69
Cs5K (Cmmm) 0.005, +69
Cs13Rb (R3) 0.001, +69
Cs6K3Rb (Pnnm) 0.019, +69
Cs17Rb (P2/m) 0.000, +70
CsN (P-1) 0.012, +70
Cs7K (P4/mmm) 0.003, +70
Cs9K (P4/mmm) 0.002, +70
Cs15Rb (P-6m2) 0.001, +70
Cs10K3Rb3 (P-62m) 0.021, +70
Cs8K (I4/mmm) 0.004, +71
Cs6K2Rb3 (C2/m) 0.028, +72
CsRb3Tl8 (P3m1) -0.113, +72
Cs9Rb6Tl (I4/m) 0.013, +72
RbN3 (C2/m) 0.041, +72
Cs11K (P4/mmm) 0.003, +72
RbN3 (R-3m) 0.041, +72
CsTl2 (P4/nmm) -0.131, +72
Cs6K5 (C2/m) 0.023, +73
Cs7K5Rb (Imm2) 0.026, +73
Cs19K (P4/mmm) 0.002, +73
Cs19K2 (P-3) 0.005, +73
Cs18K (R-3) 0.003, +74
Cs (Im-3m) 0.000, +74
Cs15K (P-6m2) 0.004, +74
CsTl (P63/mmc) -0.097, +74
Cs (P63/mmc) 0.001, +75
Cs6KRb4 (Cm) 0.033, +75
Cs (Pbcm) 0.001, +75
Cs6KRb (R-3) 0.017, +75
Cs12K5Rb (Immm) 0.021, +76
K6Tl7 (R-3m) -0.077, +76
Cs8Rb5 (C2/m) 0.031, +77
Cs6K2Rb (C2/m) 0.024, +77
Cs7Rb3 (P63mc) 0.027, +79
Cs11Rb3 (Immm) 0.024, +82
Cs12Rb (Im-3) 0.014, +82
Cs7K2Rb2 (Imm2) 0.032, +82
Cs12K (Im-3) 0.014, +84
Cs9K3Rb2 (Immm) 0.032, +84
CsN3 (R-3m) 0.035, +84
CsN3 (C2/m) 0.035, +84
RbTl (Fd-3m) -0.049, +85
CsK4 (I4/mmm) 0.056, +86
Cs7KRb2 (Cmmm) 0.033, +87
Cs8KRb2 (C2/m) 0.032, +87
CsTl3 (Cmcm) -0.131, +88
Cs11K (P6/mmm) 0.019, +88
Cs5K6 (C2/m) 0.045, +89
K2Tl3 (I4/mmm) -0.080, +89
Cs11K3 (Immm) 0.029, +91
KTl3 (Cmcm) -0.114, +92
RbTl3 (Cmcm) -0.108, +93
CsRbTl6 (Amm2) -0.117, +93
KRbTl6 (Amm2) -0.109, +95
Cs4K (P2/c) 0.033, +96
K3Tl (Fm-3m) 0.018, +100
K3Tl4 (R-3m) -0.060, +102
Cs7K4 (P-6m2) 0.049, +103
Cs3Tl (Cmcm) -0.016, +106
RbN6 (P4/mmm) 0.073, +108
K2Tl5 (C2/m) -0.089, +108
KTl3 (P63/mmc) -0.087, +119
Rb2Tl7 (P-3m1) -0.089, +119
CsK2Tl9 (R-3m) -0.091, +120
Cs17Rb2 (R-3m) 0.054, +120

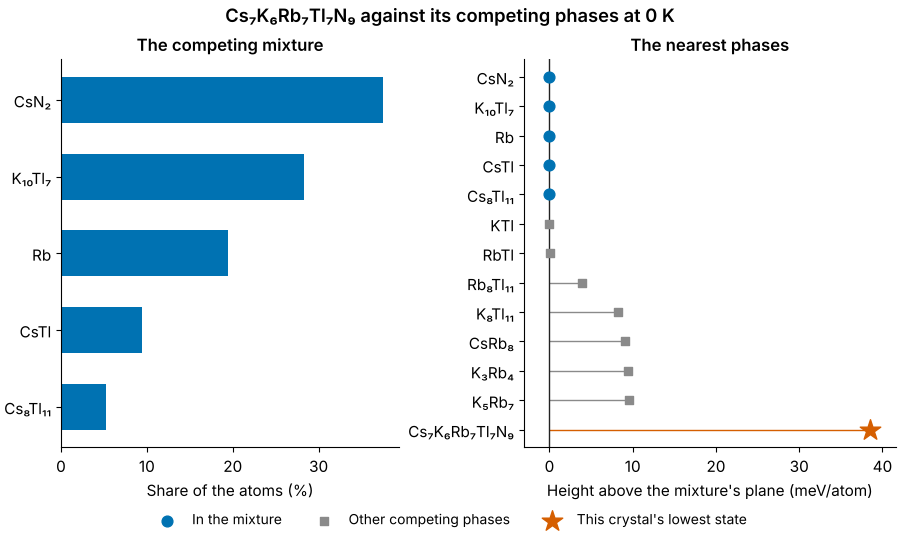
At 0 K the lowest state of Cs7K6Rb7Tl7N9 lies 38.5 meV/atom above the lowest mixture of the competing phases that were tried, which by shares of the atoms is 38% CsN2, 28% K10Tl7, 19% Rb, 9.4% CsTl and 5.3% Cs8Tl11. On the right, the lowest form of each nearby phase is set against a plane through the mixture's energies.

## The polymorphs against temperature

A polymorph is one ordered structure, or one framework with all its orderings, and states of nearly the same structure count as one. Its free energy is its static energy, with the free energy of its own orderings if it has any, plus harmonic vibrations, which for a framework are interpolated between those of up to three orderings. The symmetry copies of a framework's lowest ordering don't count as entropy in it, though some may remain where its symmetry wasn't found. Polymorphs don't mix: at each temperature the crystal takes the one of lowest free energy. The harmonic estimate flatters floppy frameworks, above all when hot, and knows nothing of melting. Orderings are worked out for only a few frameworks at most, so any other polymorph has no entropy of mixing, and its free energy is an upper bound.

The polymorphs in order of free energy at 300 K, with the space group (at a tolerance of its own, so it can differ from the other tables') and the volume in Å³/atom of the lowest state, and the energy in meV per atom above the products: static, and then the free energy at 100, 300, 600 and 900 K:
F1, P1, 45.41: +38.5; +38.8, +74.2, +124.8, +172.1 (orderings of one framework)
S335, P1, 46.81: +43.3; +42.8, +79.4, +136.8, +193.8
S484, P1, 46.05: +45.3; +44.2, +79.4, +134.4, +189.1
S459, P1, 47.12: +44.9; +44.0, +80.0, +136.6, +192.8
S492, P1, 46.96: +45.4; +44.5, +80.1, +135.8, +191.1
S300, P1, 45.87: +43.0; +42.8, +80.1, +138.6, +196.7
S117, P1, 45.79: +41.3; +42.0, +80.9, +141.4, +201.4
S159, P1, 45.76: +41.8; +42.2, +80.9, +141.5, +201.7
S143, P1, 45.80: +41.5; +42.0, +80.9, +141.4, +201.1
S470, P1, 46.28: +45.1; +44.5, +81.2, +138.6, +195.7
S354, P1, 45.60: +43.5; +43.3, +81.3, +140.6, +199.6 (its lowest state is S350)
S501, P1, 46.87: +45.6; +45.0, +81.7, +139.0, +196.0
S353, P1, 45.87: +43.5; +43.7, +81.7, +141.2, +200.4
S321, P1, 46.02: +43.2; +43.6, +81.8, +141.5, +200.9
S392, P1, 45.57: +44.0; +44.0, +81.9, +141.1, +199.9
S1338, P1, 50.04: +58.2; +55.4, +85.3, +132.4, +179.1 (soft modes, so its free energy is rough)
S1311, P1, 50.32: +57.5; +55.3, +85.6, +133.1, +179.4 (its lowest state is S1292; soft modes, so its free energy is rough)
S1386, P1, 51.70: +58.7; +55.9, +85.6, +132.2, +178.6 (soft modes, so its free energy is rough)
S1401, P1, 50.28: +58.9; +56.1, +85.8, +132.3, +178.6 (soft modes, so its free energy is rough)
S1371, P1, 50.03: +58.5; +56.0, +86.0, +132.8, +178.5 (soft modes, so its free energy is rough)
S1334, P1, 49.75: +58.1; +55.6, +86.1, +134.0, +181.5 (soft modes, so its free energy is rough)
S1457, P1, 49.84: +59.4; +56.6, +86.4, +133.2, +179.6 (soft modes, so its free energy is rough)
S1435, P1, 50.99: +59.2; +56.8, +87.0, +134.5, +181.7 (soft modes, so its free energy is rough)
S1374, P1, 51.25: +58.6; +56.2, +87.1, +135.4, +183.4 (soft modes, so its free energy is rough)
S625, P1, 47.32: +48.2; +48.5, +87.2, +147.6, +207.6 (vibrations borrowed from the most alike state)
S1667, P1, 49.77: +62.2; +59.6, +89.8, +137.2, +184.2 (soft modes, so its free energy is rough)
S1601, P1, 49.45: +61.4; +59.0, +90.1, +138.8, +186.9 (soft modes, so its free energy is rough)

Would Cs7K6Rb7Tl7N9 split into other compounds? At each temperature in K, its lowest polymorph, that polymorph's free energy in meV per atom above the products', so that it splits where this is positive, and the reaction:
0 (static): S1, +38.5; 10 Cs7K6Rb7Tl7N9 → 45 CsN2 + Cs8Tl11 + 6 K10Tl7 + 17 CsTl + 70 Rb
100: F1, +38.8; 10 Cs7K6Rb7Tl7N9 → 45 CsN2 + Cs8Tl11 + 6 K10Tl7 + 17 CsTl + 70 Rb
The gases considered don't include K, Rb or Cs vapour, so the hot rows may put the products too high, and the crystal too stable.

The products are the lowest mixture of the competing phases at each temperature, as ordered harmonic solids or ideal gases at 1 bar. There are no liquids, so a temperature at which a gas appears is rough. They form no solid solutions, which flatters a hot crystal. Nothing here says how fast it would split. Among the products at 0 K, Cs8Tl11 and CsTl came from a known structure with an element swapped.

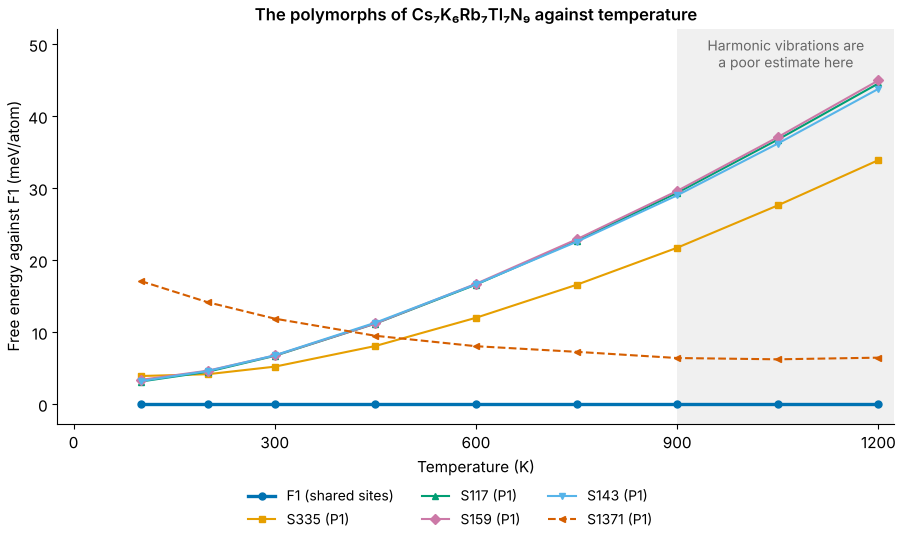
The free energies of the 6 polymorphs that come nearest to the lowest at some temperature up to 900 K, each with harmonic vibrations and any orderings of its own. The lowest is F1 from 100 to 900 K. The next is S335 at 300 K, 5.2 meV/atom higher, and S1371 at 900 K, 6.4 meV/atom higher. Dashed lines are rough: S1371 owes much to soft modes, where the harmonic estimate is poor.

